# Photoelasticity: NiH2BrN, polymorph S53

The nominal charges in NiH2BrN are Ni +2, H +1, Br -1 and N -3.

The modes are from r²SCAN+rVV10 with a Hubbard U of 4.32 eV on Ni, and the response to a field from HSE06, in our DFT code. The log of the vibrations tells of the spins and the U.

A strain changes the refractive indices. The photoelastic tensor p is the slope of the inverse of ε∞ against the strain.

The relaxed cell was strained in each of the six ways, in both senses, with the atoms held at their fractional places. The stress in GPa, positive in tension, and the forces in eV/Å are from r²SCAN+rVV10 with a Hubbard U of 4.32 eV on Ni on a mesh of 5×5×5 k-points. ε∞ is from HSE06 on a mesh of 3×3×3. Shears are engineering strains, and tensors are listed as xx, yy, zz, yz, xz and xy. Our DFT code returned:

```
strain xx +1%
stress 1.5156 0.4802 0.4543 0.0000 0.0000 0.0000
ε∞ 3.873245 3.863963 3.819849 0.000000 0.000000 0.000000
H1 0.05943 0.03210 0.04310
H2 0.05943 0.03210 -0.04310
H3 -0.05943 0.03210 -0.04310
H4 -0.05943 -0.03210 0.04310
H5 0.05943 -0.03210 -0.04310
H6 -0.05943 -0.03210 -0.04310
H7 0.05943 -0.03210 0.04310
H8 -0.05943 0.03210 0.04310
N1 0.08650 0.04739 0.00000
N2 0.08650 -0.04739 0.00000
N3 -0.08650 -0.04739 0.00000
N4 -0.08650 0.04739 0.00000
Ni1 0.00000 -0.03210 0.00000
Ni2 0.00000 0.03210 0.00000
Ni3 -0.00337 0.00000 0.00000
Ni4 0.00337 0.00000 0.00000
Br1 0.00000 0.00000 0.00464
Br2 0.00000 0.00000 -0.03209
Br3 0.00000 0.00000 -0.00464
Br4 0.00000 0.00000 0.03209

strain xx -1%
stress -1.6526 -0.4919 -0.4872 0.0000 0.0000 0.0000
ε∞ 3.888940 3.898483 3.869948 0.000000 0.000000 0.000000
H1 -0.06081 -0.03251 -0.04447
H2 -0.06081 -0.03251 0.04447
H3 0.06081 -0.03251 0.04447
H4 0.06081 0.03251 -0.04447
H5 -0.06081 0.03251 0.04447
H6 0.06081 0.03251 0.04447
H7 -0.06081 0.03251 -0.04447
H8 0.06081 -0.03251 -0.04447
N1 -0.10664 -0.05019 0.00000
N2 -0.10664 0.05019 0.00000
N3 0.10664 0.05019 0.00000
N4 0.10664 -0.05019 0.00000
Ni1 0.00000 0.03501 0.00000
Ni2 0.00000 -0.03501 0.00000
Ni3 0.00250 0.00000 0.00000
Ni4 -0.00250 0.00000 0.00000
Br1 0.00000 0.00000 -0.00714
Br2 0.00000 0.00000 0.03274
Br3 0.00000 0.00000 0.00714
Br4 0.00000 0.00000 -0.03274

strain yy +1%
stress 0.4802 1.5156 0.4543 0.0000 0.0000 0.0000
ε∞ 3.863963 3.873245 3.819849 0.000000 0.000000 0.000000
H1 0.03210 0.05943 0.04310
H2 0.03210 0.05943 -0.04310
H3 -0.03210 0.05943 -0.04310
H4 -0.03210 -0.05943 0.04310
H5 0.03210 -0.05943 -0.04310
H6 -0.03210 -0.05943 -0.04310
H7 0.03210 -0.05943 0.04310
H8 -0.03210 0.05943 0.04310
N1 -0.04739 -0.08650 0.00000
N2 -0.04739 0.08650 0.00000
N3 0.04739 0.08650 0.00000
N4 0.04739 -0.08650 0.00000
Ni1 0.00000 -0.00337 0.00000
Ni2 0.00000 0.00337 0.00000
Ni3 -0.03210 0.00000 0.00000
Ni4 0.03210 0.00000 0.00000
Br1 0.00000 0.00000 -0.00464
Br2 0.00000 0.00000 -0.03209
Br3 0.00000 0.00000 0.00464
Br4 0.00000 0.00000 0.03209

strain yy -1%
stress -0.4919 -1.6526 -0.4872 0.0000 0.0000 0.0000
ε∞ 3.898483 3.888940 3.869948 0.000000 0.000000 0.000000
H1 -0.03251 -0.06081 -0.04447
H2 -0.03251 -0.06081 0.04447
H3 0.03251 -0.06081 0.04447
H4 0.03251 0.06081 -0.04447
H5 -0.03251 0.06081 0.04447
H6 0.03251 0.06081 0.04447
H7 -0.03251 0.06081 -0.04447
H8 0.03251 -0.06081 -0.04447
N1 0.05019 0.10664 0.00000
N2 0.05019 -0.10664 0.00000
N3 -0.05019 -0.10664 0.00000
N4 -0.05019 0.10664 0.00000
Ni1 0.00000 0.00250 0.00000
Ni2 0.00000 -0.00250 0.00000
Ni3 0.03501 0.00000 0.00000
Ni4 -0.03501 0.00000 0.00000
Br1 0.00000 0.00000 0.00714
Br2 0.00000 0.00000 0.03274
Br3 0.00000 0.00000 -0.00714
Br4 0.00000 0.00000 -0.03274

strain zz +1%
stress 0.4586 0.4586 1.4598 0.0000 0.0000 0.0000
ε∞ 3.863393 3.863393 3.844346 0.000000 0.000000 0.000000
H1 0.08736 0.08736 0.24023
H2 0.08736 0.08736 -0.24023
H3 -0.08736 0.08736 -0.24023
H4 -0.08736 -0.08736 0.24023
H5 0.08736 -0.08736 -0.24023
H6 -0.08736 -0.08736 -0.24023
H7 0.08736 -0.08736 0.24023
H8 -0.08736 0.08736 0.24023
N1 -0.16736 0.16736 0.00000
N2 -0.16736 -0.16736 0.00000
N3 0.16736 -0.16736 0.00000
N4 0.16736 0.16736 0.00000
Ni1 0.00000 0.00087 0.00000
Ni2 0.00000 -0.00087 0.00000
Ni3 0.00087 0.00000 0.00000
Ni4 -0.00087 0.00000 0.00000
Br1 0.00000 0.00000 0.00000
Br2 0.00000 0.00000 -0.07447
Br3 0.00000 0.00000 0.00000
Br4 0.00000 0.00000 0.07447

strain zz -1%
stress -0.4828 -0.4828 -1.5340 0.0000 0.0000 0.0000
ε∞ 3.898645 3.898645 3.845357 0.000000 0.000000 0.000000
H1 -0.09260 -0.09260 -0.24927
H2 -0.09260 -0.09260 0.24927
H3 0.09260 -0.09260 0.24927
H4 0.09260 0.09260 -0.24927
H5 -0.09260 0.09260 0.24927
H6 0.09260 0.09260 0.24927
H7 -0.09260 0.09260 -0.24927
H8 0.09260 -0.09260 -0.24927
N1 0.17823 -0.17823 0.00000
N2 0.17823 0.17823 0.00000
N3 -0.17823 0.17823 0.00000
N4 -0.17823 -0.17823 0.00000
Ni1 0.00000 -0.00213 0.00000
Ni2 0.00000 0.00213 0.00000
Ni3 -0.00213 0.00000 0.00000
Ni4 0.00213 0.00000 0.00000
Br1 0.00000 0.00000 0.00000
Br2 0.00000 0.00000 0.07766
Br3 0.00000 0.00000 0.00000
Br4 0.00000 0.00000 -0.07766

strain yz +2%
stress -0.0221 -0.0142 -0.0349 1.1259 0.0000 0.0000
ε∞ 3.881208 3.880398 3.844432 0.003508 0.000000 0.000000
H1 0.10851 0.15751 0.21974
H2 -0.11577 -0.16122 0.22959
H3 0.11577 -0.16122 0.22959
H4 0.11577 0.16122 -0.22959
H5 0.10851 -0.15751 -0.21974
H6 -0.10851 -0.15751 -0.21974
H7 -0.11577 0.16122 -0.22959
H8 -0.10851 0.15751 0.21974
N1 0.00652 -0.00445 0.40643
N2 0.00652 0.00445 -0.40643
N3 -0.00652 0.00445 -0.40643
N4 -0.00652 -0.00445 0.40643
Ni1 0.00000 -0.00189 -0.00404
Ni2 0.00000 0.00189 0.00404
Ni3 -0.00044 0.00000 0.00000
Ni4 0.00044 0.00000 0.00000
Br1 0.00000 -0.01499 0.00430
Br2 0.00000 -0.03486 0.00196
Br3 0.00000 0.01499 -0.00430
Br4 0.00000 0.03486 -0.00196

strain yz -2%
stress -0.0221 -0.0142 -0.0349 -1.1259 0.0000 0.0000
ε∞ 3.881208 3.880398 3.844432 -0.003508 0.000000 0.000000
H1 -0.11577 -0.16122 -0.22959
H2 0.10851 0.15751 -0.21974
H3 -0.10851 0.15751 -0.21974
H4 -0.10851 -0.15751 0.21974
H5 -0.11577 0.16122 0.22959
H6 0.11577 0.16122 0.22959
H7 0.10851 -0.15751 0.21974
H8 0.11577 -0.16122 -0.22959
N1 0.00652 -0.00445 -0.40643
N2 0.00652 0.00445 0.40643
N3 -0.00652 0.00445 0.40643
N4 -0.00652 -0.00445 -0.40643
Ni1 0.00000 -0.00189 0.00404
Ni2 0.00000 0.00189 -0.00404
Ni3 -0.00044 0.00000 0.00000
Ni4 0.00044 0.00000 0.00000
Br1 0.00000 0.01499 0.00430
Br2 0.00000 0.03486 0.00196
Br3 0.00000 -0.01499 -0.00430
Br4 0.00000 -0.03486 -0.00196

strain xz +2%
stress -0.0142 -0.0221 -0.0349 0.0000 1.1259 0.0000
ε∞ 3.880398 3.881208 3.844432 0.000000 0.003508 0.000000
H1 0.15751 0.10851 0.21974
H2 -0.16122 -0.11577 0.22959
H3 -0.15751 0.10851 -0.21974
H4 0.16122 0.11577 -0.22959
H5 -0.16122 0.11577 0.22959
H6 -0.15751 -0.10851 -0.21974
H7 0.15751 -0.10851 0.21974
H8 0.16122 -0.11577 -0.22959
N1 0.00445 -0.00652 -0.40643
N2 0.00445 0.00652 -0.40643
N3 -0.00445 0.00652 0.40643
N4 -0.00445 -0.00652 0.40643
Ni1 0.00000 -0.00045 0.00000
Ni2 0.00000 0.00045 0.00000
Ni3 -0.00189 0.00000 -0.00403
Ni4 0.00189 0.00000 0.00403
Br1 0.01499 0.00000 -0.00430
Br2 -0.03486 0.00000 0.00196
Br3 -0.01499 0.00000 0.00430
Br4 0.03486 0.00000 -0.00196

strain xz -2%
stress -0.0142 -0.0221 -0.0349 0.0000 -1.1259 0.0000
ε∞ 3.880398 3.881208 3.844432 0.000000 -0.003508 0.000000
H1 -0.16122 -0.11577 -0.22959
H2 0.15751 0.10851 -0.21974
H3 0.16122 -0.11577 0.22959
H4 -0.15751 -0.10851 0.21974
H5 0.15751 -0.10851 -0.21974
H6 0.16122 0.11577 0.22959
H7 -0.16122 0.11577 -0.22959
H8 -0.15751 0.10851 0.21974
N1 0.00445 -0.00652 0.40643
N2 0.00445 0.00652 0.40643
N3 -0.00445 0.00652 -0.40643
N4 -0.00445 -0.00652 -0.40643
Ni1 0.00000 -0.00044 0.00000
Ni2 0.00000 0.00044 0.00000
Ni3 -0.00189 0.00000 0.00404
Ni4 0.00189 0.00000 -0.00404
Br1 -0.01499 0.00000 -0.00430
Br2 0.03486 0.00000 0.00196
Br3 0.01499 0.00000 0.00430
Br4 -0.03486 0.00000 -0.00196

strain xy +2%
stress 0.0014 0.0014 -0.0266 0.0000 0.0000 0.9268
ε∞ 3.881835 3.881835 3.845373 0.000000 0.000000 0.022866
H1 0.09453 0.09453 0.09420
H2 0.09453 0.09453 -0.09420
H3 0.09508 -0.09508 0.09809
H4 -0.09453 -0.09453 0.09420
H5 -0.09508 0.09508 0.09809
H6 -0.09453 -0.09453 -0.09420
H7 -0.09508 0.09508 -0.09809
H8 0.09508 -0.09508 -0.09809
N1 0.18307 -0.18307 0.00000
N2 -0.18106 -0.18106 0.00000
N3 -0.18307 0.18307 0.00000
N4 0.18106 0.18106 0.00000
Ni1 -0.08965 -0.00032 0.00000
Ni2 0.08965 0.00032 0.00000
Ni3 -0.00032 -0.08965 0.00000
Ni4 0.00032 0.08965 0.00000
Br1 0.00000 0.00000 0.00000
Br2 0.00000 0.00000 -0.00012
Br3 0.00000 0.00000 0.00000
Br4 0.00000 0.00000 0.00012

strain xy -2%
stress 0.0014 0.0014 -0.0266 0.0000 0.0000 -0.9268
ε∞ 3.881835 3.881835 3.845373 0.000000 0.000000 -0.022866
H1 -0.09507 -0.09507 -0.09808
H2 -0.09507 -0.09507 0.09808
H3 -0.09454 0.09454 -0.09421
H4 0.09507 0.09507 -0.09808
H5 0.09454 -0.09454 -0.09421
H6 0.09507 0.09507 0.09808
H7 0.09454 -0.09454 0.09421
H8 -0.09454 0.09454 0.09421
N1 -0.18107 0.18107 0.00000
N2 0.18306 0.18306 0.00000
N3 0.18107 -0.18107 0.00000
N4 -0.18306 -0.18306 0.00000
Ni1 0.08965 -0.00032 0.00000
Ni2 -0.08965 0.00032 0.00000
Ni3 -0.00032 0.08965 0.00000
Ni4 0.00032 -0.08965 0.00000
Br1 0.00000 0.00000 0.00000
Br2 0.00000 0.00000 -0.00012
Br3 0.00000 0.00000 0.00000
Br4 0.00000 0.00000 0.00012
```

For the strain xx, ε∞ xx has the slope (3.873245 − 3.888940)/0.02 = -0.7848. The slope of the inverse is −ε∞⁻¹ (slope) ε∞⁻¹. Here and for the indices, ε∞ is the unstrained one of the permittivity's run, from a mesh of 3×3×3, whose xx, yy, zz, yz, xz and xy are 3.8807, 3.8807, 3.8444, 0.0000, 0.0000, 0.0000. With the light's pairs xx, yy, zz, yz, xz and xy as rows and the strains as columns, and averaged over the symmetry, p with the atoms held is:

```
 0.052   0.115   0.117   0.000   0.000   0.000
 0.115   0.052   0.117   0.000   0.000   0.000
 0.169   0.169   0.003   0.000   0.000   0.000
 0.000   0.000   0.000  -0.012   0.000   0.000
 0.000   0.000   0.000   0.000  -0.012   0.000
 0.000   0.000   0.000   0.000   0.000  -0.076
```

The strain's forces shift the atoms by the inverse of the force constants times those forces, and the Raman tensors turn the shifts into a further change of ε∞, 4π/V times their product. That adds:

```
0.065  0.068  0.075  0.000  0.000  0.000
0.068  0.065  0.075  0.000  0.000  0.000
0.047  0.047  0.131  0.000  0.000  0.000
0.000  0.000  0.000  0.026  0.000  0.000
0.000  0.000  0.000  0.000  0.026  0.000
0.000  0.000  0.000  0.000  0.000  0.038
```

So the whole tensor is:

```
 0.117   0.182   0.192   0.000   0.000   0.000
 0.182   0.117   0.192   0.000   0.000   0.000
 0.217   0.217   0.135   0.000   0.000   0.000
 0.000   0.000   0.000   0.014   0.000   0.000
 0.000   0.000   0.000   0.000   0.014   0.000
 0.000   0.000   0.000   0.000   0.000  -0.038
```

The strain xx was repeated from a mesh of 4×4×4, which returned these values of ε∞ for its two senses:

```
3.883646 3.874315 3.832346 0.000000 0.000000 0.000000
3.899998 3.909590 3.883145 0.000000 0.000000 0.000000
```

Its largest entry is p₃₁ = 0.217. The entries with the atoms held miss the crystal's symmetry by up to 0.0000, the tests of the frequencies move the ions' part by up to 0.0005, and an error of 1% in every Raman tensor, half of the largest change that the finer mesh made in a tensor's square, by up to 0.0019. That repeat moves its column by up to 0.0025. In quadrature, and rounded up, that is ±0.004. The cutoff and the size of the strains weren't tested.

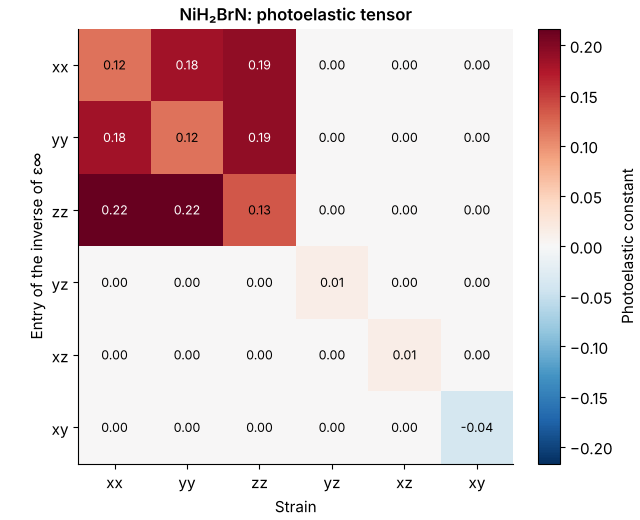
The photoelastic constants of polymorph S53 of NiH2BrN, with the atoms free: the change of each entry of the inverse of ε∞ for each strain.

The same stresses and forces give the elastic constants in GPa, with the atoms free:

```
53.0  32.4  27.4   0.0   0.0   0.0
32.4  53.0  27.4   0.0   0.0   0.0
27.4  27.4  41.7   0.0   0.0   0.0
 0.0   0.0   0.0  20.6   0.0   0.0
 0.0   0.0   0.0   0.0  20.6   0.0
 0.0   0.0   0.0   0.0   0.0  27.1
```

Their inverse gives the strains for a pressure of 1 GPa as -0.6952, -0.6952, -1.4828, 0.0000, 0.0000, 0.0000%. Through p, ε∞ then changes by 0.07418, 0.07418 and 0.07408 along x, y and z, and over 2n that is 0.01883, 0.01883 and 0.01889 in the index for each GPa.

Sound bends light in proportion to n⁶p²/ρv³. The density ρ is 4020 kg/m³, and the speed v of a compression along each axis, taken as √(C/ρ) with that axis's own constant, is 3629, 3629 and 3222 m/s. With the light's polarisation as rows and the sound's direction as columns, the figures in 10⁻¹⁵ s³/kg are:

```
 4.17  10.09  16.00
10.09   4.17  16.00
13.88  13.88   7.69
```

That leaves out the coupling to shear waves along an axis of low symmetry.

The error bars are numerical, and rounded up. They leave out the functional's own error, which is usually the larger, and all effects of temperature.

```
Our DFT code, r²SCAN+rVV10+U with spin, the stress and forces of a strained cell: 20 atoms (I4/mmm at rest), 5×5×5 k-points, 500 eV, 7 s (median of 12 runs) on one NVIDIA H100 GPU
Our DFT code, HSE06 with spin, ε∞ of a strained cell: 20 atoms (I4/mmm at rest), 3×3×3 k-points, 500 eV, 130 s (median of 12 runs) on one NVIDIA H100 GPU
Our DFT code, HSE06 with spin, ε∞ of a strained cell, from a finer mesh: 20 atoms (I4/mmm at rest), 4×4×4 k-points, 500 eV, 3.4 min (median of 2 runs) on one NVIDIA H100 GPU
```
